# Inelastic neutron scattering: Mn3Sn2SO9, polymorph S3

The nominal charges in Mn3Sn2SO9 are Mn +4, Sn +4, S -2 and O -2.

The phonons here are calculated in the learned interatomic potential that was used for the structure search.

A neutron that creates a phonon loses that phonon's energy, so the scattering at each momentum transfer Q maps the spectrum. For one mode of angular frequency ω and eigenvector e, the strength is |Σ b·exp(−Q·U·Q/2)·(Q·e)/√m|²·(n + 1)·ħ/(2ω). Σ runs over the primitive cell's N atoms, b is the natural element's coherent scattering length in pymatgen's table, U the atom's mean square displacement, m its mass and n the mode's occupation. The dynamical matrix is taken at Q with the atoms' positions in its phases, so e already holds the phase factor through which the atoms interfere. S(Q, E) is the sum of the strengths in an energy bin, averaged over the directions of Q, and divided by N and by the bin's width. Modes under 0.1 THz are left out.

## Polymorph S3

The phonons are the learned potential's, from a supercell of 3060 atoms. In each of 40 shells of Q, 0.25 1/Å thick, 100 vectors were drawn at random. The table gives S(Q, E) in thousandths of fm² per meV and atom, averaged over ranges of Q in 1/Å. Empty rows are skipped. Below the optical modes the scattering comes from few of the vectors, and is the least sure. Warming fills the low modes, but its thermal factor also weakens every one-phonon line, so the warm spectrum can lie under the cold one at high energies.

| Energy (meV) | 20 K, Q 0 to 2 | 20 K, Q 2 to 4 | 20 K, Q 4 to 6 | 20 K, Q 6 to 8 | 20 K, Q 8 to 10 | 300 K, Q 2 to 10 |
| --- | --- | --- | --- | --- | --- | --- |
| 0.0 to 2.6 | 0.3 | 0.6 | 3.8 | 8.8 | 28.6 | 76.3 |
| 2.6 to 5.2 | 0.5 | 4.1 | 13.3 | 21.6 | 37.9 | 90.4 |
| 5.2 to 7.8 | 1.3 | 12.2 | 29.9 | 62.4 | 88.0 | 147.4 |
| 7.8 to 10.4 | 2.1 | 21.4 | 59.0 | 95.9 | 148.1 | 192.6 |
| 10.4 to 13.0 | 1.5 | 17.1 | 45.4 | 73.1 | 118.8 | 123.5 |
| 13.0 to 15.7 | 2.0 | 19.9 | 52.9 | 94.6 | 138.2 | 118.5 |
| 15.7 to 18.3 | 2.4 | 21.8 | 57.1 | 97.2 | 153.2 | 115.7 |
| 18.3 to 20.9 | 2.1 | 15.7 | 42.8 | 73.0 | 110.6 | 79.4 |
| 20.9 to 23.5 | 1.3 | 8.9 | 25.3 | 42.4 | 62.1 | 43.2 |
| 23.5 to 26.1 | 1.3 | 9.2 | 26.1 | 40.3 | 66.2 | 40.4 |
| 26.1 to 28.7 | 1.3 | 10.0 | 23.1 | 42.6 | 64.2 | 37.3 |
| 28.7 to 31.3 | 1.7 | 13.8 | 36.2 | 67.6 | 97.5 | 55.1 |
| 31.3 to 33.9 | 0.4 | 4.8 | 12.6 | 22.7 | 33.0 | 18.0 |
| 33.9 to 36.5 | 0.9 | 9.4 | 21.9 | 40.0 | 59.6 | 31.4 |
| 36.5 to 39.1 | 1.0 | 8.6 | 19.7 | 39.4 | 56.2 | 29.0 |
| 39.1 to 41.7 | 0.6 | 6.6 | 15.6 | 29.4 | 42.6 | 19.1 |
| 41.7 to 44.3 | 0.1 | 0.7 | 2.1 | 3.6 | 6.5 | 2.8 |
| 44.3 to 47.0 | 0.4 | 4.5 | 11.6 | 19.4 | 33.9 | 15.9 |
| 47.0 to 49.6 | 0.9 | 7.6 | 19.8 | 33.8 | 48.5 | 25.3 |
| 49.6 to 52.2 | 0.7 | 5.8 | 15.2 | 28.8 | 40.8 | 20.8 |
| 52.2 to 54.8 | 0.4 | 6.3 | 17.0 | 30.8 | 42.9 | 22.3 |
| 54.8 to 57.4 | 0.9 | 5.0 | 14.2 | 26.1 | 37.5 | 15.3 |
| 57.4 to 60.0 | 1.0 | 8.2 | 22.6 | 40.2 | 60.5 | 26.5 |
| 60.0 to 62.6 | 0.5 | 5.4 | 14.4 | 26.3 | 37.5 | 18.1 |
| 62.6 to 65.2 | 0.9 | 7.7 | 21.6 | 34.2 | 53.1 | 25.4 |
| 65.2 to 67.8 | 0.7 | 3.7 | 9.6 | 16.7 | 27.3 | 12.4 |
| 67.8 to 70.4 | 1.0 | 5.2 | 14.1 | 25.4 | 36.2 | 17.5 |
| 70.4 to 73.0 | 1.5 | 6.8 | 19.1 | 33.7 | 50.6 | 23.6 |
| 73.0 to 75.7 | 0.4 | 2.1 | 5.8 | 8.8 | 14.7 | 6.6 |
| 75.7 to 78.3 | 0.5 | 2.1 | 6.5 | 10.4 | 17.1 | 7.6 |
| 78.3 to 80.9 | 2.0 | 7.9 | 20.1 | 38.9 | 57.6 | 24.7 |
| 80.9 to 83.5 | 1.9 | 7.3 | 18.2 | 32.7 | 52.1 | 22.7 |
| 83.5 to 86.1 | 0.0 | 0.0 | 0.0 | 0.0 | 0.0 | 0.0 |
| 101.7 to 104.4 | 0.0 | 0.3 | 0.5 | 1.6 | 1.7 | 0.7 |
| 104.4 to 107.0 | 0.0 | 0.6 | 1.3 | 2.8 | 3.2 | 1.4 |
| 107.0 to 109.6 | 0.1 | 1.1 | 1.9 | 4.2 | 5.2 | 2.2 |
| 109.6 to 112.2 | 0.1 | 0.5 | 1.0 | 1.8 | 2.4 | 1.0 |
| 112.2 to 114.8 | 0.1 | 0.6 | 0.8 | 2.3 | 2.7 | 1.1 |
| 114.8 to 117.4 | 0.2 | 1.5 | 2.9 | 6.2 | 7.2 | 3.1 |
| 117.4 to 120.0 | 0.0 | 0.2 | 0.4 | 1.0 | 1.5 | 0.5 |
| 120.0 to 122.6 | 0.5 | 2.1 | 4.9 | 10.8 | 14.3 | 5.4 |
| 122.6 to 125.2 | 0.0 | 0.0 | 0.1 | 0.1 | 0.1 | 0.0 |

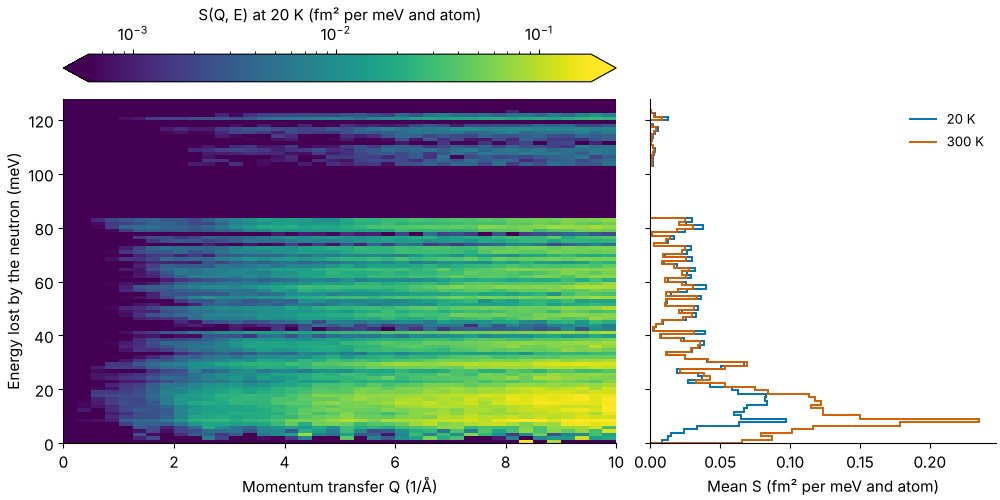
The coherent one-phonon scattering by a powder of S3 at 20 K (left, on a logarithmic scale), and its mean over Q from 2 to 10 1/Å at two temperatures (right). The speckle comes from sampling 100 vectors in each shell of Q.

These are the peaks of the mean spectrum at 20 K. A peak is a bin, 1.30 meV wide, that stands over three combined standard errors above the dip between it and any higher one. The search starts after the first bin that lies wholly above 0.1 THz, and at most the ten highest are listed.

| Energy (meV) | THz | S (fm² per meV and atom) | Standard error of S over ten batches of directions |
| --- | --- | --- | --- |
| 8.5 | 2.05 | 0.0972 | ±0.0030 |
| 15.0 | 3.63 | 0.0835 | ±0.0016 |
| 24.1 | 5.83 | 0.0366 | ±0.0009 |
| 29.3 | 7.10 | 0.0668 | ±0.0020 |
| 37.2 | 8.99 | 0.0381 | ±0.0005 |
| 41.1 | 9.94 | 0.0392 | ±0.0011 |
| 50.2 | 12.14 | 0.0338 | ±0.0006 |
| 54.1 | 13.09 | 0.0364 | ±0.0008 |
| 58.0 | 14.04 | 0.0401 | ±0.0007 |
| 80.2 | 19.40 | 0.0376 | ±0.0006 |

## Limits

The bars cover the sampling alone. Incoherent scattering, absorption, scattering by several phonons and the modes' widths are left out, as is which Q and E an instrument can reach. No separate long-range electric term is added to the phonons, so the splitting of longitudinal from transverse optical modes is missing at Γ and rough near it. The potential has no spins, and magnetic scattering is left out.
